# The search for the structures of BeXe5Cl12

The nominal charges in BeXe5Cl12 are Be +2, Xe +2 and Cl -1. A search relaxed 34452 starts, in cells of up to 54 atoms, and found 3855 distinct states, numbered from the lowest. These energies come from a learned interatomic potential, not from DFT, and are for static structures at zero pressure. They are in meV per atom above the lowest state. A structure is given by its space group, its conventional cell in Å and degrees, and one atom of each site, with its Wyckoff position and fractional coordinates. Wave vectors and meshes refer to the primitive cell that was calculated, which isn't always the one printed. An atom's neighbours are those within 1.2 times the distance of its nearest, with each distance scaled by the two atoms' covalent radii, and any within the sum of those radii.

## The course of the search

Of the states, 336 lie within 5 meV/atom of the lowest, 455 within 10, 588 within 25, 1923 within 50 and 3345 within 100. After the first search, 3 more lineages each began from starts of their own, and then all were merged. Before the merger the first search ended at +20.4 meV/atom, and the others at +21.7, 0.0 and +21.8. No start reached the lowest state directly: it came from changing or reordering another, so a lower state may well exist. Within 50 meV/atom of it, starts reached 1922 states, 1475 of them only once and 76 twice. By the Chao1 estimate about 14118 more in that range were missed.

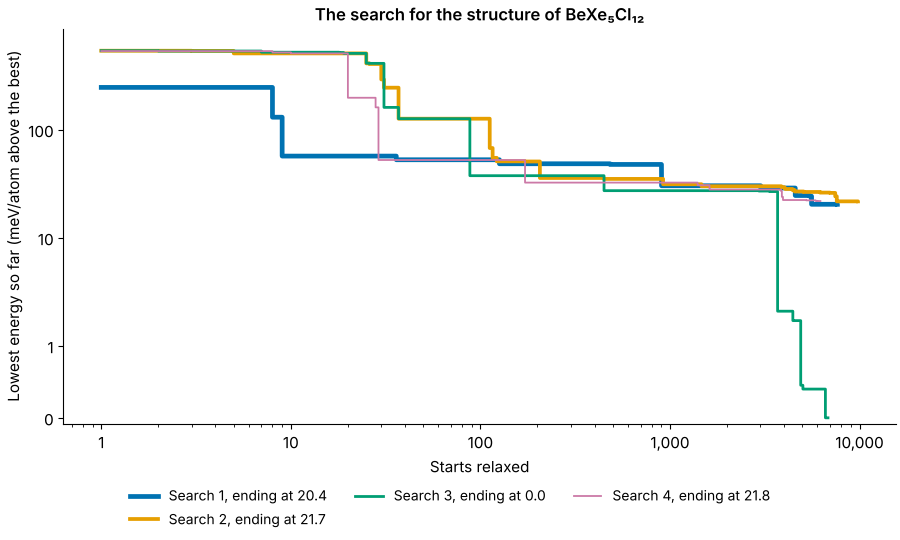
The lowest energy against the number of starts in 4 independent searches, which ended at 20.4, 21.7, 0.0 and 21.8 meV/atom above the lowest state. They were then merged, and 3,960 more starts, not shown, found nothing lower. The energy axis is linear up to 1 meV/atom and logarithmic above.

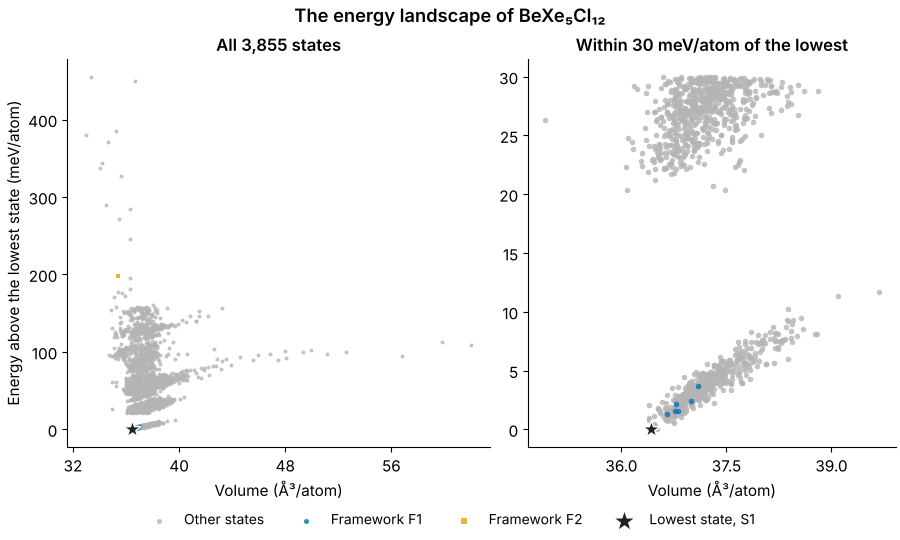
The energy and volume of the 3,855 states that the search relaxed fully, of which 1,083 lie within 30 meV/atom of the lowest. The lowest, S1, has space group P1 and 36.42 Å³/atom. Only the lower starts were followed to the end, so high states are under-counted. A framework's colour marks any state that loosely matches its geometry, in a cell of any size.

## The low-lying structures

S1, with 36 atoms in the cell that was calculated:
P1; a 5.124, b 15.381, c 17.071, α 77.8, β 85.5, γ 88.3
Be 0.792 0.494 0.516
Be 0.291 0.495 0.516
Xe 0.533 0.187 0.619
Xe 0.398 0.069 0.315
Xe 0.606 0.919 0.730
Xe 0.572 0.803 0.422
Xe 0.926 0.692 0.089
Xe 0.926 0.548 0.767
Xe 0.092 0.447 0.257
Xe 0.230 0.335 0.951
Xe 0.462 0.893 0.979
Xe 0.945 0.926 0.185
Cl 0.028 0.591 0.531
Cl 0.563 0.531 0.424
Cl 0.520 0.457 0.609
Cl 0.055 0.398 0.501
Cl 0.141 0.035 0.548
Cl 0.893 0.966 0.502
Cl 0.702 0.521 0.974
Cl 0.458 0.505 0.073
Cl 0.760 0.128 0.999
Cl 0.330 0.680 0.887
Cl 0.692 0.301 0.140
Cl 0.263 0.121 0.859
Cl 0.002 0.061 0.808
Cl 0.966 0.214 0.186
Cl 0.039 0.763 0.849
Cl 0.440 0.103 0.074
Cl 0.026 0.312 0.722
Cl 0.712 0.304 0.799
Cl 0.559 0.289 0.384
Cl 0.882 0.216 0.406
Cl 0.159 0.781 0.622
Cl 0.469 0.704 0.654
Cl 0.424 0.691 0.242
Cl 0.093 0.684 0.312
Be has 4 Cl at 2.01–2.02 Å; Cl–Cl contacts of 1.99 Å.
Volume 36.42 Å³/atom. Energy 0.0 meV/atom.
By those neighbours, the Be polyhedra share edges with one another and form chains; no two Xe share an anion. All the bonds between cations and anions together form isolated groups and chains.

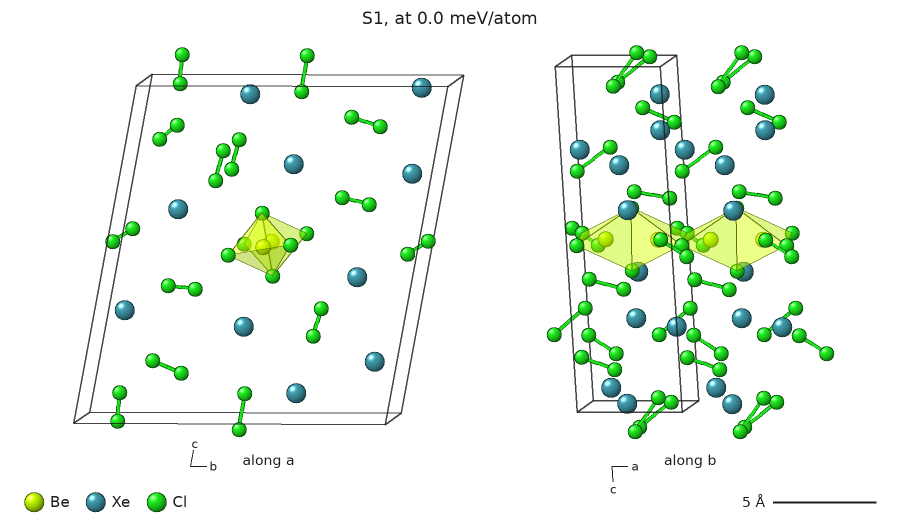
S1, at 0.0 meV/atom, seen along a (left) and along b (right), with its conventional cell outlined. Polyhedra are drawn round Be.

S2, with 36 atoms in the cell that was calculated:
P1; a 5.180, b 14.401, c 18.208, α 101.1, β 93.8, γ 97.9
Be 0.668 0.515 0.513
Be 0.166 0.516 0.513
Xe 0.972 0.842 0.605
Xe 0.919 0.090 0.157
Xe 0.488 0.079 0.722
Xe 0.806 0.194 0.421
Xe 0.949 0.382 0.112
Xe 0.425 0.475 0.753
Xe 0.493 0.566 0.271
Xe 0.391 0.951 0.285
Xe 0.931 0.959 0.867
Xe 0.365 0.862 0.033
Cl 0.380 0.412 0.527
Cl 0.883 0.476 0.427
Cl 0.951 0.556 0.599
Cl 0.454 0.619 0.499
Cl 0.536 0.973 0.507
Cl 0.241 0.047 0.499
Cl 0.411 0.454 0.971
Cl 0.524 0.572 0.049
Cl 0.585 0.175 0.950
Cl 0.842 0.333 0.832
Cl 0.079 0.697 0.186
Cl 0.508 0.739 0.714
Cl 0.780 0.692 0.901
Cl 0.803 0.770 0.156
Cl 0.114 0.257 0.860
Cl 0.341 0.164 0.029
Cl 0.220 0.730 0.781
Cl 0.005 0.595 0.918
Cl 0.099 0.738 0.398
Cl 0.825 0.816 0.378
Cl 0.061 0.224 0.641
Cl 0.779 0.302 0.627
Cl 0.541 0.300 0.243
Cl 0.269 0.309 0.316
Be has 4 Cl at 2.02 Å; Cl–Cl contacts of 1.99 Å.
Volume 36.51 Å³/atom. Energy 0.0 meV/atom.
By those neighbours, the Be polyhedra share edges with one another and form chains; no two Xe share an anion. All the bonds between cations and anions together form isolated groups and chains.

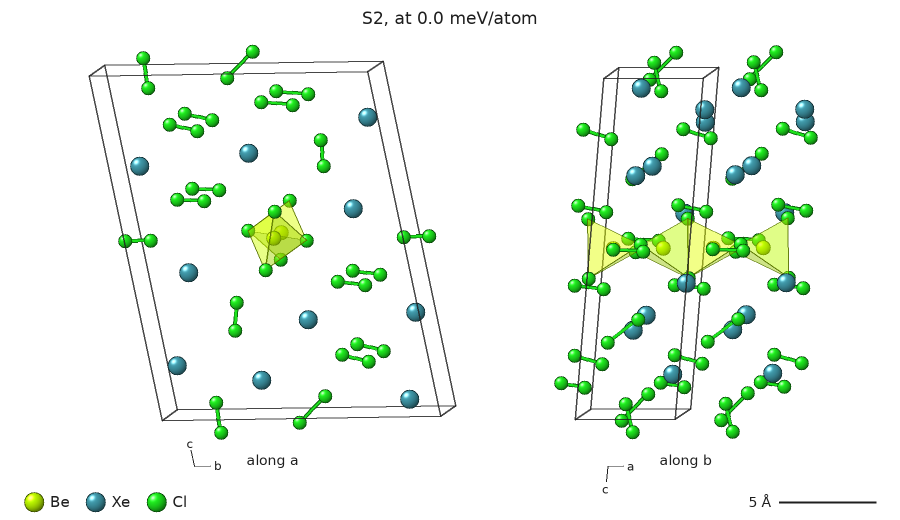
S2, at 0.0 meV/atom, seen along a (left) and along b (right), with its conventional cell outlined. Polyhedra are drawn round Be.

S3, with 36 atoms in the cell that was calculated:
P1; a 5.138, b 15.470, c 16.964, α 78.2, β 85.1, γ 85.9
Be 0.721 0.504 0.502
Be 0.221 0.505 0.502
Xe 0.473 0.191 0.597
Xe 0.415 0.084 0.288
Xe 0.520 0.924 0.717
Xe 0.460 0.817 0.407
Xe 0.792 0.680 0.073
Xe 0.887 0.550 0.756
Xe 0.063 0.457 0.249
Xe 0.145 0.326 0.932
Xe 0.270 0.894 0.989
Xe 0.667 0.114 0.017
Cl 0.945 0.600 0.518
Cl 0.489 0.542 0.410
Cl 0.453 0.466 0.595
Cl 0.997 0.409 0.486
Cl 0.101 0.032 0.526
Cl 0.832 0.974 0.480
Cl 0.590 0.511 0.952
Cl 0.346 0.497 0.051
Cl 0.696 0.893 0.173
Cl 0.255 0.690 0.875
Cl 0.684 0.320 0.130
Cl 0.238 0.115 0.832
Cl 0.929 0.069 0.794
Cl 0.980 0.237 0.169
Cl 0.956 0.772 0.837
Cl 0.004 0.939 0.211
Cl 0.952 0.312 0.705
Cl 0.632 0.310 0.780
Cl 0.543 0.300 0.366
Cl 0.867 0.224 0.391
Cl 0.074 0.783 0.615
Cl 0.402 0.709 0.638
Cl 0.303 0.698 0.225
Cl 0.983 0.695 0.300
Be has 4 Cl at 2.02 Å; Cl–Cl contacts of 1.99 Å.
Volume 36.48 Å³/atom. Energy +0.4 meV/atom.
By those neighbours, the Be polyhedra share edges with one another and form chains; no two Xe share an anion. All the bonds between cations and anions together form isolated groups and chains.

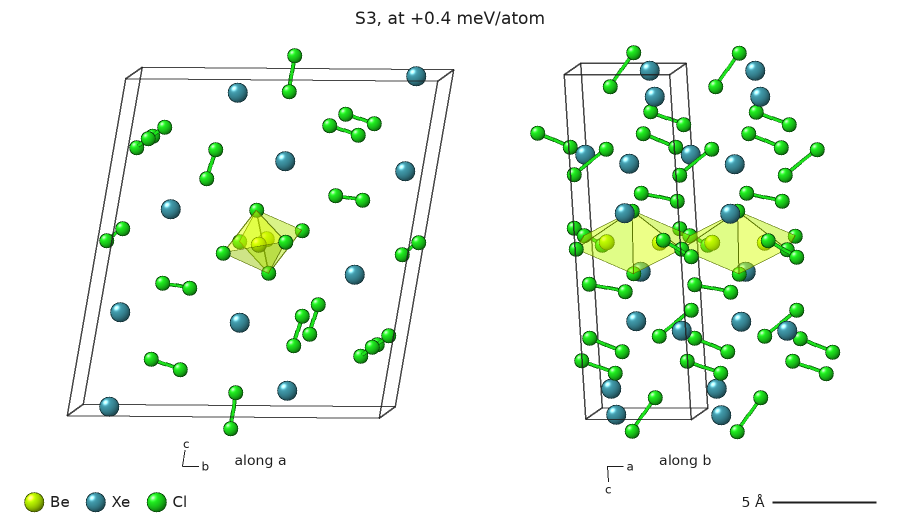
S3, at +0.4 meV/atom, seen along a (left) and along b (right), with its conventional cell outlined. Polyhedra are drawn round Be.

S4, with 36 atoms in the cell that was calculated:
P1; a 5.144, b 15.293, c 17.212, α 77.5, β 83.6, γ 86.8
Be 0.714 0.502 0.503
Be 0.214 0.503 0.503
Xe 0.477 0.187 0.598
Xe 0.432 0.085 0.286
Xe 0.500 0.920 0.721
Xe 0.455 0.818 0.409
Xe 0.804 0.673 0.081
Xe 0.841 0.548 0.752
Xe 0.088 0.457 0.255
Xe 0.126 0.332 0.925
Xe 0.306 0.885 0.985
Xe 0.625 0.120 0.022
Cl 0.941 0.599 0.518
Cl 0.492 0.541 0.412
Cl 0.435 0.464 0.595
Cl 0.986 0.406 0.488
Cl 0.104 0.031 0.524
Cl 0.828 0.973 0.482
Cl 0.584 0.514 0.953
Cl 0.346 0.491 0.054
Cl 0.723 0.894 0.170
Cl 0.216 0.679 0.876
Cl 0.714 0.326 0.131
Cl 0.211 0.111 0.837
Cl 0.903 0.059 0.805
Cl 0.011 0.242 0.164
Cl 0.922 0.764 0.842
Cl 0.030 0.946 0.201
Cl 0.948 0.307 0.704
Cl 0.622 0.303 0.779
Cl 0.549 0.297 0.368
Cl 0.873 0.222 0.390
Cl 0.058 0.783 0.617
Cl 0.380 0.707 0.639
Cl 0.308 0.703 0.227
Cl 0.984 0.699 0.303
Be has 4 Cl at 2.02 Å; Cl–Cl contacts of 1.99 Å.
Volume 36.47 Å³/atom. Energy +0.5 meV/atom.
By those neighbours, the Be polyhedra share edges with one another and form chains; no two Xe share an anion. All the bonds between cations and anions together form isolated groups and chains.

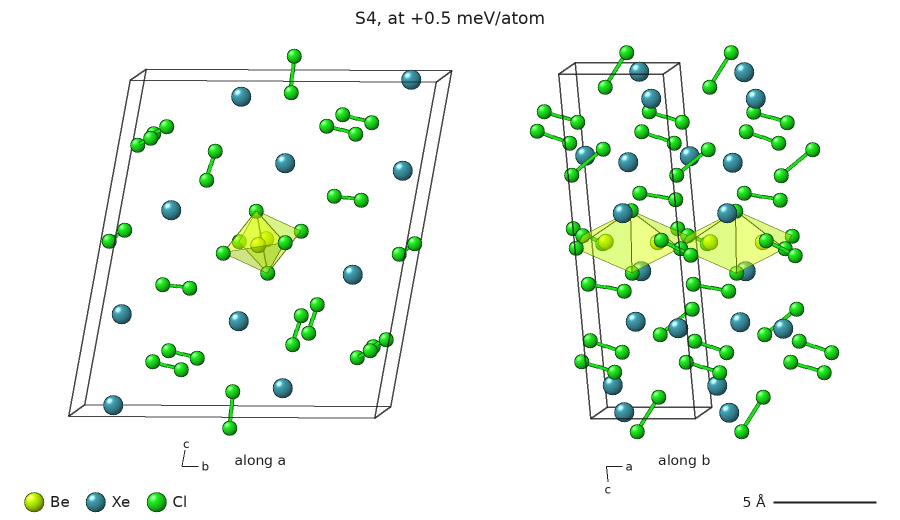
S4, at +0.5 meV/atom, seen along a (left) and along b (right), with its conventional cell outlined. Polyhedra are drawn round Be.

S5, with 36 atoms in the cell that was calculated:
P1; a 5.124, b 14.620, c 18.024, α 100.8, β 93.3, γ 91.8
Be 0.752 0.499 0.498
Be 0.251 0.499 0.498
Xe 0.946 0.185 0.407
Xe 0.964 0.938 0.845
Xe 0.715 0.923 0.288
Xe 0.089 0.815 0.593
Xe 0.909 0.660 0.910
Xe 0.439 0.544 0.253
Xe 0.545 0.448 0.741
Xe 0.017 0.255 0.836
Xe 0.175 0.068 0.162
Xe 0.580 0.150 0.990
Cl 0.508 0.601 0.484
Cl 0.024 0.537 0.585
Cl 0.980 0.461 0.411
Cl 0.495 0.397 0.512
Cl 0.370 0.030 0.470
Cl 0.654 0.960 0.512
Cl 0.443 0.556 0.037
Cl 0.350 0.452 0.951
Cl 0.668 0.862 0.065
Cl 0.901 0.684 0.174
Cl 0.517 0.027 0.726
Cl 0.707 0.290 0.230
Cl 0.141 0.328 0.105
Cl 0.227 0.075 0.668
Cl 0.192 0.760 0.144
Cl 0.401 0.876 0.983
Cl 0.417 0.298 0.300
Cl 0.877 0.419 0.087
Cl 0.033 0.292 0.620
Cl 0.721 0.207 0.616
Cl 0.259 0.783 0.372
Cl 0.938 0.708 0.384
Cl 0.330 0.705 0.768
Cl 0.631 0.708 0.704
Be has 4 Cl at 2.01–2.02 Å; Cl–Cl contacts of 1.99 Å.
Volume 36.75 Å³/atom. Energy +0.5 meV/atom.
By those neighbours, the Be polyhedra share edges with one another and form chains; no two Xe share an anion. All the bonds between cations and anions together form isolated groups and chains.

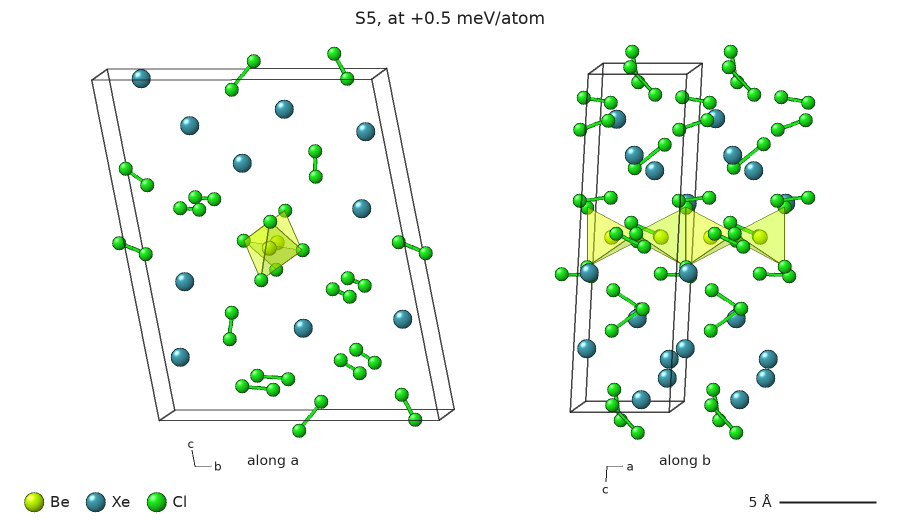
S5, at +0.5 meV/atom, seen along a (left) and along b (right), with its conventional cell outlined. Polyhedra are drawn round Be.

S6, with 36 atoms in the cell that was calculated:
P1; a 5.152, b 14.827, c 17.974, α 105.4, β 94.0, γ 90.4
Be 0.612 0.491 0.507
Be 0.113 0.491 0.507
Xe 0.581 0.993 0.497
Xe 0.371 0.071 0.730
Xe 0.740 0.906 0.268
Xe 0.876 0.813 0.620
Xe 0.174 0.636 0.916
Xe 0.337 0.550 0.271
Xe 0.909 0.248 0.621
Xe 0.966 0.329 0.098
Xe 0.713 0.858 0.021
Xe 0.426 0.115 0.989
Cl 0.363 0.593 0.501
Cl 0.886 0.526 0.597
Cl 0.840 0.455 0.417
Cl 0.362 0.388 0.513
Cl 0.798 0.189 0.385
Cl 0.118 0.126 0.411
Cl 0.644 0.466 0.967
Cl 0.462 0.505 0.064
Cl 0.179 0.878 0.843
Cl 0.919 0.661 0.128
Cl 0.170 0.319 0.887
Cl 0.946 0.097 0.164
Cl 0.278 0.037 0.184
Cl 0.848 0.240 0.849
Cl 0.239 0.743 0.153
Cl 0.880 0.963 0.846
Cl 0.296 0.289 0.305
Cl 0.561 0.293 0.231
Cl 0.732 0.472 0.783
Cl 0.400 0.410 0.731
Cl 0.148 0.795 0.417
Cl 0.828 0.714 0.388
Cl 0.649 0.720 0.787
Cl 0.356 0.655 0.714
Be has 4 Cl at 2.02 Å; Cl–Cl contacts of 1.99 Å.
Volume 36.67 Å³/atom. Energy +0.7 meV/atom.
By those neighbours, the Be polyhedra share edges with one another and form chains; no two Xe share an anion. All the bonds between cations and anions together form isolated groups and chains.

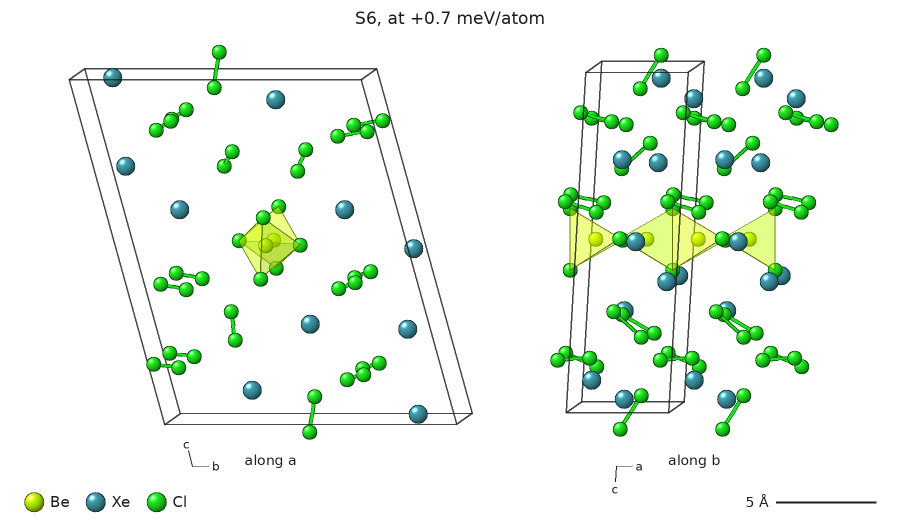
S6, at +0.7 meV/atom, seen along a (left) and along b (right), with its conventional cell outlined. Polyhedra are drawn round Be.

S7, with 36 atoms in the cell that was calculated:
P1; a 5.175, b 14.687, c 18.046, α 75.3, β 88.8, γ 85.6
Be 0.187 0.522 0.480
Be 0.687 0.522 0.480
Xe 0.907 0.836 0.378
Xe 0.106 0.085 0.860
Xe 0.364 0.076 0.290
Xe 0.864 0.200 0.597
Xe 0.041 0.387 0.885
Xe 0.493 0.467 0.247
Xe 0.473 0.568 0.717
Xe 0.621 0.947 0.725
Xe 0.105 0.945 0.124
Xe 0.645 0.854 0.968
Cl 0.459 0.419 0.473
Cl 0.938 0.486 0.569
Cl 0.936 0.558 0.392
Cl 0.414 0.625 0.488
Cl 0.639 0.983 0.503
Cl 0.336 0.071 0.515
Cl 0.546 0.456 0.025
Cl 0.452 0.570 0.941
Cl 0.358 0.193 0.053
Cl 0.085 0.329 0.178
Cl 0.911 0.685 0.838
Cl 0.403 0.722 0.276
Cl 0.188 0.681 0.091
Cl 0.204 0.768 0.810
Cl 0.806 0.263 0.143
Cl 0.639 0.155 0.988
Cl 0.705 0.725 0.206
Cl 0.946 0.588 0.076
Cl 0.907 0.743 0.614
Cl 0.203 0.824 0.582
Cl 0.778 0.220 0.372
Cl 0.058 0.300 0.386
Cl 0.611 0.294 0.769
Cl 0.309 0.312 0.699
Be has 4 Cl at 2.02 Å; Cl–Cl contacts of 1.99 Å.
Volume 36.73 Å³/atom. Energy +0.7 meV/atom.
By those neighbours, the Be polyhedra share edges with one another and form chains; no two Xe share an anion. All the bonds between cations and anions together form isolated groups and chains.

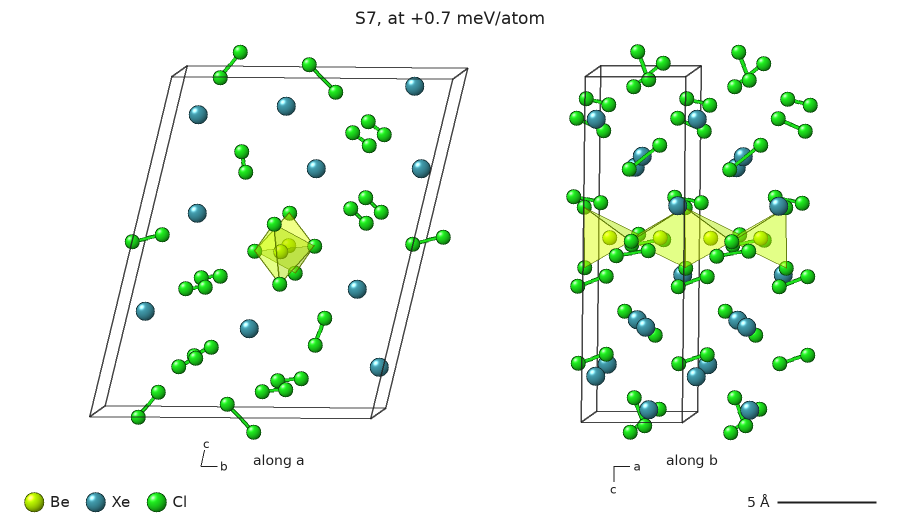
S7, at +0.7 meV/atom, seen along a (left) and along b (right), with its conventional cell outlined. Polyhedra are drawn round Be.

S8, with 36 atoms in the cell that was calculated:
P1; a 5.159, b 15.516, c 16.885, α 99.7, β 97.4, γ 95.8
Be 0.743 0.499 0.494
Be 0.242 0.499 0.494
Xe 0.905 0.180 0.397
Xe 0.225 0.084 0.704
Xe 0.759 0.915 0.284
Xe 0.078 0.819 0.591
Xe 0.940 0.678 0.918
Xe 0.373 0.545 0.230
Xe 0.613 0.454 0.757
Xe 0.042 0.322 0.070
Xe 0.587 0.882 0.019
Xe 0.395 0.118 0.969
Cl 0.513 0.593 0.474
Cl 0.043 0.539 0.586
Cl 0.942 0.459 0.402
Cl 0.472 0.405 0.513
Cl 0.337 0.025 0.470
Cl 0.646 0.974 0.519
Cl 0.349 0.536 0.981
Cl 0.633 0.463 0.006
Cl 0.015 0.897 0.830
Cl 0.830 0.689 0.144
Cl 0.154 0.310 0.844
Cl 0.969 0.102 0.158
Cl 0.304 0.060 0.198
Cl 0.812 0.237 0.841
Cl 0.172 0.763 0.147
Cl 0.679 0.939 0.790
Cl 0.365 0.303 0.291
Cl 0.643 0.304 0.220
Cl 0.024 0.302 0.618
Cl 0.687 0.225 0.614
Cl 0.298 0.774 0.374
Cl 0.961 0.697 0.370
Cl 0.339 0.694 0.767
Cl 0.618 0.696 0.696
Be has 4 Cl at 2.02 Å; Cl–Cl contacts of 1.99 Å.
Volume 36.40 Å³/atom. Energy +0.8 meV/atom.
By those neighbours, the Be polyhedra share edges with one another and form chains; no two Xe share an anion. All the bonds between cations and anions together form isolated groups and chains.

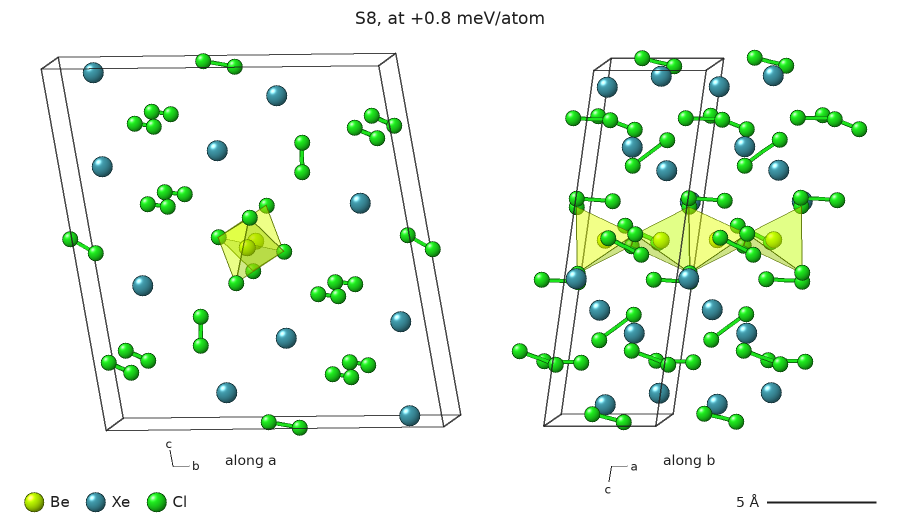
S8, at +0.8 meV/atom, seen along a (left) and along b (right), with its conventional cell outlined. Polyhedra are drawn round Be.

S9, with 36 atoms in the cell that was calculated:
P1; a 5.183, b 14.492, c 18.100, α 100.8, β 90.8, γ 98.7
Be 0.761 0.523 0.509
Be 0.260 0.523 0.509
Xe 0.090 0.845 0.600
Xe 0.917 0.065 0.142
Xe 0.535 0.087 0.727
Xe 0.014 0.189 0.406
Xe 0.914 0.391 0.113
Xe 0.484 0.478 0.746
Xe 0.530 0.569 0.270
Xe 0.429 0.959 0.293
Xe 0.954 0.962 0.869
Xe 0.379 0.850 0.023
Cl 0.467 0.419 0.522
Cl 0.991 0.484 0.423
Cl 0.030 0.561 0.595
Cl 0.553 0.627 0.496
Cl 0.410 0.066 0.509
Cl 0.694 0.991 0.518
Cl 0.427 0.462 0.970
Cl 0.539 0.579 0.047
Cl 0.615 0.190 0.947
Cl 0.886 0.339 0.823
Cl 0.824 0.774 0.159
Cl 0.592 0.744 0.710
Cl 0.817 0.691 0.893
Cl 0.110 0.704 0.182
Cl 0.154 0.269 0.856
Cl 0.360 0.167 0.026
Cl 0.291 0.737 0.778
Cl 0.038 0.595 0.911
Cl 0.870 0.813 0.383
Cl 0.157 0.738 0.391
Cl 0.125 0.228 0.635
Cl 0.847 0.301 0.613
Cl 0.309 0.304 0.233
Cl 0.603 0.271 0.290
Be has 4 Cl at 2.02 Å; Cl–Cl contacts of 1.99 Å.
Volume 36.63 Å³/atom. Energy +0.8 meV/atom.
By those neighbours, the Be polyhedra share edges with one another and form chains; no two Xe share an anion. All the bonds between cations and anions together form isolated groups and chains.

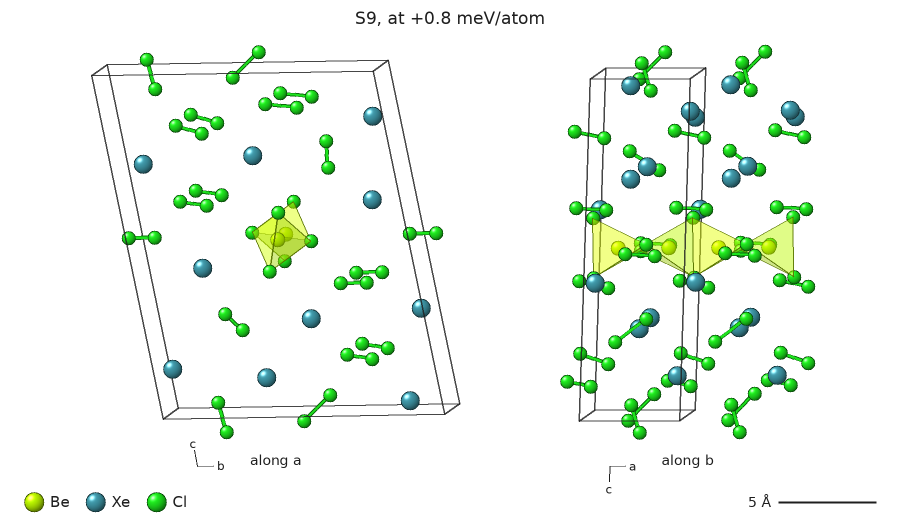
S9, at +0.8 meV/atom, seen along a (left) and along b (right), with its conventional cell outlined. Polyhedra are drawn round Be.

S10, with 36 atoms in the cell that was calculated:
P1; a 5.156, b 14.874, c 17.930, α 105.9, β 94.4, γ 90.3
Be 0.641 0.503 0.497
Be 0.143 0.502 0.497
Xe 0.864 0.190 0.380
Xe 0.392 0.072 0.713
Xe 0.758 0.911 0.266
Xe 0.879 0.828 0.609
Xe 0.194 0.648 0.904
Xe 0.405 0.569 0.258
Xe 0.904 0.249 0.618
Xe 0.998 0.343 0.086
Xe 0.729 0.867 0.014
Xe 0.459 0.126 0.983
Cl 0.392 0.604 0.490
Cl 0.917 0.539 0.587
Cl 0.868 0.466 0.407
Cl 0.393 0.401 0.504
Cl 0.341 0.062 0.464
Cl 0.633 0.987 0.492
Cl 0.666 0.474 0.950
Cl 0.485 0.514 0.047
Cl 0.207 0.890 0.834
Cl 0.942 0.669 0.116
Cl 0.192 0.322 0.872
Cl 0.980 0.106 0.151
Cl 0.303 0.052 0.186
Cl 0.869 0.242 0.841
Cl 0.255 0.753 0.141
Cl 0.908 0.975 0.840
Cl 0.305 0.314 0.289
Cl 0.589 0.308 0.219
Cl 0.744 0.484 0.768
Cl 0.402 0.424 0.721
Cl 0.215 0.809 0.417
Cl 0.901 0.725 0.383
Cl 0.674 0.734 0.777
Cl 0.380 0.669 0.703
Be has 4 Cl at 2.01–2.02 Å; Cl–Cl contacts of 1.99 Å.
Volume 36.62 Å³/atom. Energy +0.8 meV/atom.
By those neighbours, the Be polyhedra share edges with one another and form chains; no two Xe share an anion. All the bonds between cations and anions together form isolated groups and chains.

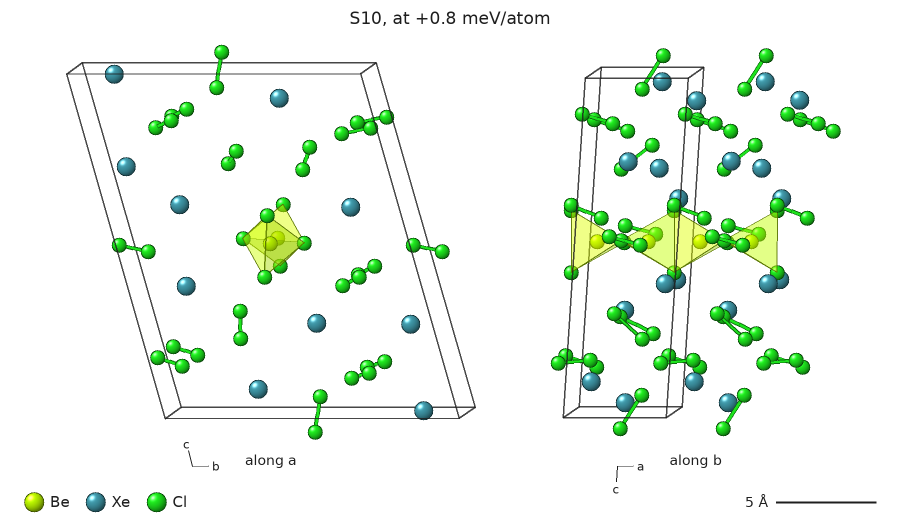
S10, at +0.8 meV/atom, seen along a (left) and along b (right), with its conventional cell outlined. Polyhedra are drawn round Be.

S11, with 36 atoms in the cell that was calculated:
P1; a 5.160, b 15.089, c 17.713, α 106.5, β 93.5, γ 90.5
Be 0.610 0.534 0.502
Be 0.112 0.534 0.501
Xe 0.835 0.221 0.408
Xe 0.382 0.083 0.731
Xe 0.716 0.941 0.278
Xe 0.869 0.850 0.615
Xe 0.165 0.662 0.912
Xe 0.348 0.575 0.262
Xe 0.644 0.460 0.746
Xe 0.967 0.357 0.092
Xe 0.700 0.882 0.025
Xe 0.429 0.141 0.990
Cl 0.361 0.632 0.490
Cl 0.882 0.577 0.592
Cl 0.841 0.491 0.411
Cl 0.362 0.436 0.515
Cl 0.288 0.071 0.469
Cl 0.553 0.990 0.501
Cl 0.655 0.493 0.959
Cl 0.466 0.533 0.058
Cl 0.181 0.901 0.849
Cl 0.912 0.690 0.131
Cl 0.187 0.342 0.877
Cl 0.936 0.124 0.161
Cl 0.262 0.069 0.191
Cl 0.872 0.258 0.848
Cl 0.226 0.773 0.160
Cl 0.880 0.983 0.849
Cl 0.272 0.325 0.299
Cl 0.557 0.320 0.228
Cl 0.151 0.285 0.640
Cl 0.834 0.203 0.623
Cl 0.150 0.821 0.409
Cl 0.832 0.740 0.376
Cl 0.664 0.739 0.781
Cl 0.354 0.692 0.708
Be has 4 Cl at 2.01–2.02 Å; Cl–Cl contacts of 1.99 Å.
Volume 36.66 Å³/atom. Energy +0.9 meV/atom.
By those neighbours, the Be polyhedra share edges with one another and form chains; no two Xe share an anion. All the bonds between cations and anions together form isolated groups and chains.

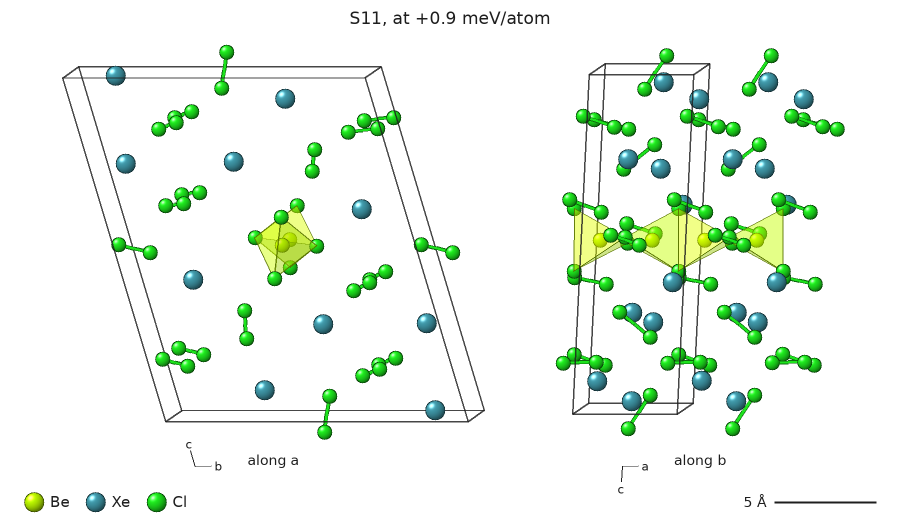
S11, at +0.9 meV/atom, seen along a (left) and along b (right), with its conventional cell outlined. Polyhedra are drawn round Be.

S12, with 36 atoms in the cell that was calculated:
P1; a 5.172, b 14.826, c 17.992, α 71.8, β 89.9, γ 89.7
Be 0.239 0.474 0.498
Be 0.739 0.474 0.498
Xe 0.322 0.571 0.720
Xe 0.522 0.938 0.745
Xe 0.352 0.021 0.262
Xe 0.026 0.146 0.602
Xe 0.831 0.370 0.859
Xe 0.536 0.446 0.262
Xe 0.955 0.788 0.417
Xe 0.077 0.618 0.099
Xe 0.338 0.181 0.019
Xe 0.572 0.827 0.982
Cl 0.491 0.372 0.492
Cl 0.989 0.432 0.588
Cl 0.989 0.517 0.408
Cl 0.487 0.575 0.505
Cl 0.776 0.038 0.440
Cl 0.487 0.952 0.489
Cl 0.321 0.485 0.961
Cl 0.590 0.436 0.043
Cl 0.794 0.086 0.908
Cl 0.064 0.314 0.163
Cl 0.795 0.643 0.873
Cl 0.118 0.913 0.092
Cl 0.815 0.967 0.131
Cl 0.079 0.738 0.844
Cl 0.789 0.216 0.199
Cl 0.069 0.027 0.861
Cl 0.690 0.715 0.220
Cl 0.387 0.730 0.284
Cl 0.767 0.752 0.645
Cl 0.042 0.850 0.621
Cl 0.304 0.194 0.391
Cl 0.996 0.279 0.377
Cl 0.283 0.269 0.766
Cl 0.580 0.230 0.712
Be has 4 Cl at 2.02 Å; Cl–Cl contacts of 1.99 Å.
Volume 36.40 Å³/atom. Energy +1.0 meV/atom.
By those neighbours, the Be polyhedra share edges with one another and form chains; no two Xe share an anion. All the bonds between cations and anions together form isolated groups and chains.

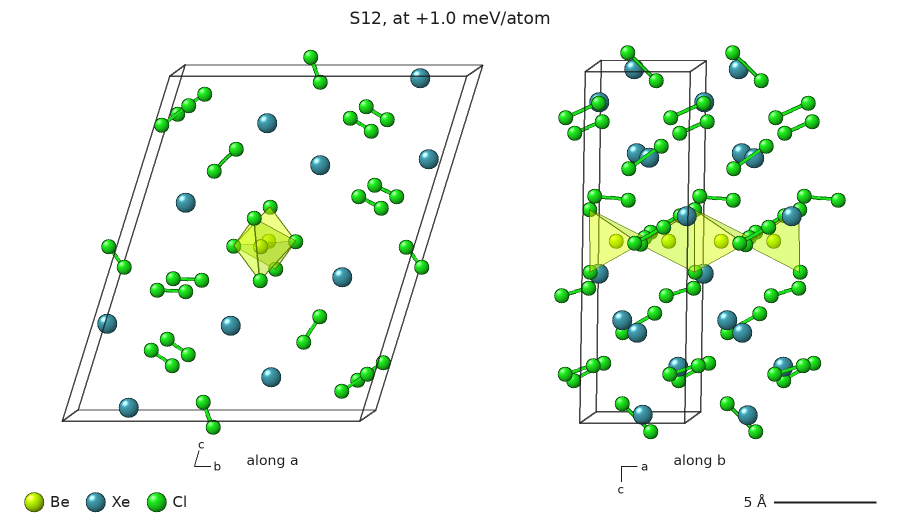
S12, at +1.0 meV/atom, seen along a (left) and along b (right), with its conventional cell outlined. Polyhedra are drawn round Be.

S13, with 36 atoms in the cell that was calculated:
P1; a 5.133, b 15.087, c 17.987, α 106.1, β 95.6, γ 93.3
Be 0.325 0.517 0.522
Be 0.826 0.516 0.522
Xe 0.191 0.375 0.108
Xe 0.655 0.936 0.310
Xe 0.425 0.083 0.734
Xe 0.545 0.206 0.428
Xe 0.602 0.164 0.989
Xe 0.178 0.477 0.763
Xe 0.815 0.558 0.270
Xe 0.975 0.701 0.944
Xe 0.028 0.949 0.878
Xe 0.558 0.912 0.068
Cl 0.064 0.419 0.535
Cl 0.536 0.471 0.432
Cl 0.615 0.562 0.611
Cl 0.085 0.613 0.508
Cl 0.889 0.977 0.532
Cl 0.168 0.057 0.506
Cl 0.439 0.510 0.963
Cl 0.698 0.543 0.058
Cl 0.182 0.133 0.143
Cl 0.799 0.350 0.886
Cl 0.309 0.686 0.150
Cl 0.488 0.838 0.579
Cl 0.752 0.847 0.670
Cl 0.038 0.771 0.190
Cl 0.069 0.263 0.853
Cl 0.098 0.075 0.226
Cl 0.196 0.722 0.723
Cl 0.500 0.726 0.802
Cl 0.424 0.720 0.372
Cl 0.154 0.803 0.415
Cl 0.884 0.229 0.633
Cl 0.579 0.303 0.659
Cl 0.698 0.281 0.245
Cl 0.036 0.329 0.312
Be has 4 Cl at 2.01–2.02 Å; Cl–Cl contacts of 1.99 Å.
Volume 36.85 Å³/atom. Energy +1.0 meV/atom.

S14, with 36 atoms in the cell that was calculated:
P1; a 5.143, b 14.764, c 18.320, α 72.4, β 86.3, γ 86.0
Be 0.125 0.503 0.481
Be 0.623 0.502 0.482
Xe 0.965 0.371 0.873
Xe 0.596 0.923 0.694
Xe 0.456 0.068 0.253
Xe 0.864 0.189 0.575
Xe 0.024 0.937 0.116
Xe 0.584 0.462 0.236
Xe 0.431 0.557 0.717
Xe 0.096 0.663 0.077
Xe 0.486 0.164 0.008
Xe 0.582 0.880 0.941
Cl 0.395 0.400 0.474
Cl 0.863 0.462 0.570
Cl 0.886 0.541 0.393
Cl 0.354 0.605 0.488
Cl 0.603 0.964 0.475
Cl 0.324 0.059 0.487
Cl 0.646 0.487 0.022
Cl 0.403 0.532 0.937
Cl 0.996 0.108 0.869
Cl 0.176 0.347 0.115
Cl 0.112 0.048 0.789
Cl 0.051 0.884 0.352
Cl 0.788 0.786 0.395
Cl 0.862 0.672 0.846
Cl 0.896 0.255 0.149
Cl 0.153 0.759 0.808
Cl 0.280 0.692 0.277
Cl 0.587 0.749 0.213
Cl 0.872 0.721 0.608
Cl 0.161 0.807 0.562
Cl 0.811 0.204 0.363
Cl 0.126 0.281 0.337
Cl 0.558 0.248 0.761
Cl 0.276 0.306 0.689
Be has 4 Cl at 2.01–2.02 Å; Cl–Cl contacts of 1.99 Å.
Volume 36.70 Å³/atom. Energy +1.1 meV/atom.
By those neighbours, the Be polyhedra share edges with one another and form chains; no two Xe share an anion. All the bonds between cations and anions together form isolated groups and chains.

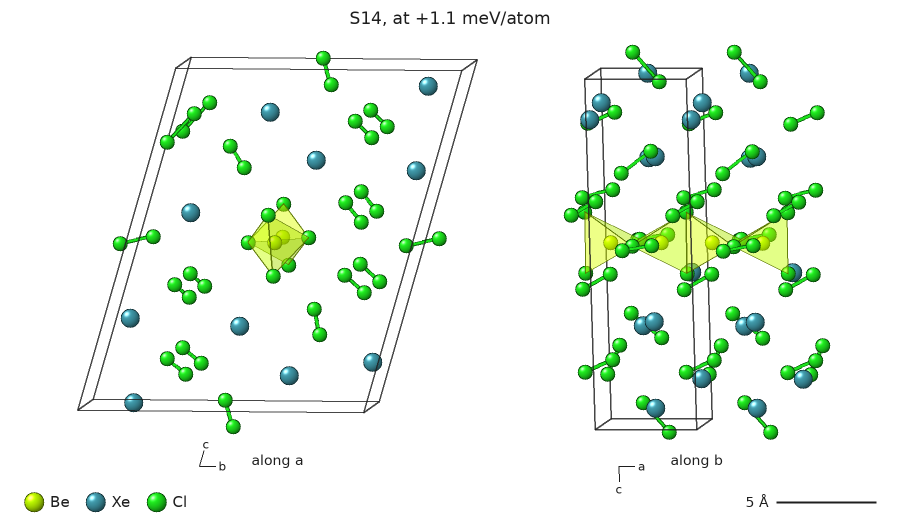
S14, at +1.1 meV/atom, seen along a (left) and along b (right), with its conventional cell outlined. Polyhedra are drawn round Be.

S15, with 36 atoms in the cell that was calculated:
P1; a 5.172, b 14.000, c 18.728, α 101.6, β 90.0, γ 97.3
Be 0.811 0.525 0.535
Be 0.310 0.524 0.535
Xe 0.071 0.850 0.628
Xe 0.914 0.082 0.139
Xe 0.592 0.072 0.750
Xe 0.164 0.181 0.426
Xe 0.982 0.394 0.138
Xe 0.531 0.475 0.761
Xe 0.560 0.555 0.301
Xe 0.590 0.017 0.526
Xe 0.977 0.962 0.899
Xe 0.375 0.846 0.049
Cl 0.524 0.417 0.547
Cl 0.048 0.485 0.452
Cl 0.073 0.563 0.619
Cl 0.597 0.631 0.523
Cl 0.339 0.941 0.269
Cl 0.666 0.016 0.319
Cl 0.465 0.460 0.991
Cl 0.561 0.578 0.069
Cl 0.685 0.208 0.966
Cl 0.934 0.336 0.832
Cl 0.100 0.689 0.196
Cl 0.596 0.751 0.737
Cl 0.827 0.685 0.914
Cl 0.821 0.775 0.199
Cl 0.205 0.267 0.869
Cl 0.393 0.186 0.033
Cl 0.294 0.734 0.801
Cl 0.064 0.591 0.933
Cl 0.215 0.749 0.403
Cl 0.928 0.832 0.413
Cl 0.189 0.211 0.651
Cl 0.916 0.288 0.627
Cl 0.424 0.256 0.248
Cl 0.736 0.293 0.314
Be has 4 Cl at 2.02 Å; Cl–Cl contacts of 1.99 Å.
Volume 36.59 Å³/atom. Energy +1.1 meV/atom.
By those neighbours, the Be polyhedra share edges with one another and form chains; no two Xe share an anion. All the bonds between cations and anions together form isolated groups and chains.

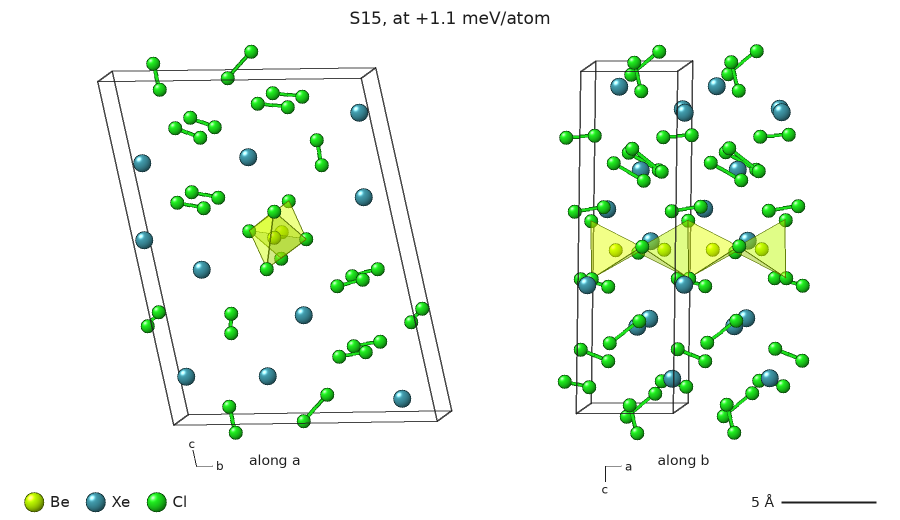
S15, at +1.1 meV/atom, seen along a (left) and along b (right), with its conventional cell outlined. Polyhedra are drawn round Be.

S16, with 36 atoms in the cell that was calculated:
P1; a 5.131, b 15.608, c 17.075, α 103.1, β 94.8, γ 93.1
Be 0.232 0.509 0.523
Be 0.734 0.509 0.523
Xe 0.565 0.805 0.579
Xe 0.540 0.878 0.190
Xe 0.561 0.076 0.673
Xe 0.488 0.216 0.488
Xe 0.135 0.335 0.121
Xe 0.869 0.493 0.795
Xe 0.728 0.531 0.261
Xe 0.413 0.687 0.935
Xe 0.557 0.122 0.026
Xe 0.979 0.903 0.995
Cl 0.978 0.424 0.556
Cl 0.448 0.453 0.435
Cl 0.516 0.564 0.612
Cl 0.988 0.595 0.491
Cl 0.647 0.958 0.430
Cl 0.983 0.028 0.478
Cl 0.365 0.425 0.940
Cl 0.672 0.481 0.017
Cl 0.130 0.094 0.194
Cl 0.786 0.272 0.878
Cl 0.198 0.606 0.117
Cl 0.089 0.953 0.780
Cl 0.438 0.924 0.822
Cl 0.945 0.699 0.137
Cl 0.072 0.191 0.871
Cl 0.083 0.069 0.301
Cl 0.109 0.708 0.712
Cl 0.817 0.732 0.782
Cl 0.348 0.715 0.339
Cl 0.090 0.804 0.371
Cl 0.040 0.253 0.671
Cl 0.369 0.330 0.710
Cl 0.630 0.248 0.273
Cl 0.959 0.308 0.336
Be has 4 Cl at 2.01–2.02 Å; Cl–Cl contacts of 1.99 Å.
Volume 36.77 Å³/atom. Energy +1.1 meV/atom.

S17, with 36 atoms in the cell that was calculated:
P1; a 5.180, b 14.300, c 18.367, α 79.5, β 90.0, γ 81.1
Be 0.217 0.526 0.482
Be 0.718 0.526 0.481
Xe 0.887 0.844 0.395
Xe 0.141 0.092 0.862
Xe 0.458 0.085 0.266
Xe 0.951 0.186 0.583
Xe 0.071 0.394 0.880
Xe 0.499 0.483 0.249
Xe 0.490 0.560 0.725
Xe 0.563 0.965 0.706
Xe 0.042 0.965 0.121
Xe 0.624 0.851 0.967
Cl 0.512 0.421 0.469
Cl 0.982 0.489 0.566
Cl 0.952 0.564 0.397
Cl 0.423 0.631 0.495
Cl 0.562 0.062 0.487
Cl 0.273 0.992 0.468
Cl 0.566 0.462 0.026
Cl 0.459 0.578 0.948
Cl 0.374 0.197 0.047
Cl 0.106 0.342 0.176
Cl 0.184 0.771 0.834
Cl 0.387 0.752 0.281
Cl 0.172 0.693 0.101
Cl 0.899 0.703 0.809
Cl 0.844 0.269 0.143
Cl 0.664 0.184 0.977
Cl 0.692 0.744 0.215
Cl 0.951 0.597 0.083
Cl 0.129 0.812 0.617
Cl 0.830 0.744 0.604
Cl 0.856 0.228 0.358
Cl 0.139 0.298 0.382
Cl 0.643 0.268 0.762
Cl 0.346 0.315 0.689
Be has 4 Cl at 2.02 Å; Cl–Cl contacts of 1.99 Å.
Volume 36.70 Å³/atom. Energy +1.1 meV/atom.

S18, with 36 atoms in the cell that was calculated:
P1; a 5.160, b 14.949, c 17.816, α 75.9, β 85.3, γ 84.0
Be 0.139 0.540 0.471
Be 0.639 0.539 0.471
Xe 0.936 0.387 0.884
Xe 0.483 0.943 0.705
Xe 0.374 0.126 0.258
Xe 0.799 0.193 0.593
Xe 0.457 0.174 0.995
Xe 0.448 0.752 0.243
Xe 0.358 0.591 0.724
Xe 0.002 0.703 0.073
Xe 0.943 0.976 0.136
Xe 0.460 0.908 0.952
Cl 0.422 0.437 0.463
Cl 0.873 0.505 0.561
Cl 0.905 0.573 0.382
Cl 0.357 0.641 0.479
Cl 0.616 0.003 0.468
Cl 0.287 0.075 0.493
Cl 0.558 0.520 0.036
Cl 0.357 0.553 0.940
Cl 0.888 0.062 0.826
Cl 0.154 0.363 0.105
Cl 0.776 0.698 0.860
Cl 0.131 0.893 0.396
Cl 0.848 0.835 0.360
Cl 0.050 0.787 0.831
Cl 0.861 0.282 0.122
Cl 0.169 0.148 0.801
Cl 0.735 0.478 0.212
Cl 0.366 0.493 0.251
Cl 0.811 0.761 0.579
Cl 0.090 0.830 0.604
Cl 0.742 0.252 0.361
Cl 0.040 0.315 0.383
Cl 0.550 0.319 0.750
Cl 0.277 0.360 0.673
Be has 4 Cl at 2.02 Å; Cl–Cl contacts of 1.99 Å.
Volume 36.77 Å³/atom. Energy +1.1 meV/atom.

S19, with 36 atoms in the cell that was calculated:
P1; a 5.174, b 15.109, c 17.548, α 75.4, β 81.6, γ 89.9
Be 0.694 0.519 0.516
Be 0.194 0.520 0.515
Xe 0.167 0.138 0.598
Xe 0.506 0.100 0.282
Xe 0.545 0.934 0.750
Xe 0.501 0.819 0.401
Xe 0.867 0.665 0.096
Xe 0.812 0.575 0.747
Xe 0.096 0.457 0.274
Xe 0.210 0.368 0.886
Xe 0.411 0.879 0.002
Xe 0.625 0.154 0.025
Cl 0.942 0.622 0.517
Cl 0.490 0.548 0.423
Cl 0.397 0.491 0.608
Cl 0.946 0.418 0.514
Cl 0.701 0.975 0.527
Cl 0.002 0.006 0.438
Cl 0.649 0.525 0.962
Cl 0.383 0.486 0.059
Cl 0.797 0.913 0.162
Cl 0.250 0.679 0.882
Cl 0.792 0.340 0.132
Cl 0.227 0.112 0.879
Cl 0.942 0.058 0.838
Cl 0.087 0.259 0.161
Cl 0.961 0.764 0.855
Cl 0.097 0.960 0.202
Cl 0.574 0.252 0.691
Cl 0.841 0.303 0.741
Cl 0.488 0.304 0.391
Cl 0.781 0.227 0.428
Cl 0.109 0.825 0.614
Cl 0.399 0.742 0.643
Cl 0.356 0.708 0.231
Cl 0.015 0.709 0.299
Be has 4 Cl at 2.02 Å; Cl–Cl contacts of 1.99 Å.
Volume 36.46 Å³/atom. Energy +1.1 meV/atom.

S20, with 36 atoms in the cell that was calculated:
P1; a 5.125, b 16.103, c 16.610, α 75.3, β 85.3, γ 86.0
Be 0.553 0.507 0.505
Be 0.052 0.508 0.505
Xe 0.363 0.212 0.597
Xe 0.231 0.067 0.288
Xe 0.374 0.949 0.722
Xe 0.241 0.804 0.413
Xe 0.608 0.693 0.057
Xe 0.867 0.556 0.772
Xe 0.739 0.460 0.238
Xe 0.998 0.323 0.952
Xe 0.078 0.906 0.988
Xe 0.528 0.110 0.021
Cl 0.777 0.598 0.523
Cl 0.319 0.550 0.409
Cl 0.286 0.466 0.600
Cl 0.828 0.417 0.486
Cl 0.957 0.997 0.539
Cl 0.647 0.018 0.471
Cl 0.439 0.511 0.958
Cl 0.166 0.505 0.051
Cl 0.502 0.885 0.174
Cl 0.158 0.719 0.874
Cl 0.447 0.298 0.136
Cl 0.104 0.132 0.835
Cl 0.795 0.095 0.791
Cl 0.759 0.232 0.188
Cl 0.845 0.784 0.822
Cl 0.811 0.921 0.219
Cl 0.813 0.333 0.715
Cl 0.493 0.323 0.793
Cl 0.253 0.287 0.359
Cl 0.920 0.231 0.406
Cl 0.685 0.784 0.603
Cl 0.352 0.728 0.650
Cl 0.113 0.693 0.217
Cl 0.792 0.683 0.294
Be has 4 Cl at 2.01–2.02 Å; Cl–Cl contacts of 1.99 Å.
Volume 36.65 Å³/atom. Energy +1.2 meV/atom.

S21, with 36 atoms in the cell that was calculated:
P1; a 5.160, b 15.285, c 17.615, α 73.2, β 83.8, γ 88.4
Be 0.068 0.549 0.463
Be 0.566 0.549 0.464
Xe 0.927 0.403 0.879
Xe 0.686 0.957 0.705
Xe 0.338 0.100 0.256
Xe 0.779 0.233 0.570
Xe 0.412 0.187 0.979
Xe 0.350 0.786 0.246
Xe 0.454 0.589 0.727
Xe 0.921 0.704 0.091
Xe 0.890 0.990 0.116
Xe 0.473 0.912 0.953
Cl 0.331 0.455 0.447
Cl 0.788 0.500 0.554
Cl 0.846 0.598 0.373
Cl 0.303 0.643 0.481
Cl 0.567 0.015 0.479
Cl 0.253 0.085 0.504
Cl 0.604 0.504 0.038
Cl 0.370 0.572 0.959
Cl 0.907 0.144 0.832
Cl 0.132 0.357 0.108
Cl 0.871 0.702 0.861
Cl 0.009 0.886 0.425
Cl 0.738 0.860 0.362
Cl 0.180 0.783 0.819
Cl 0.828 0.273 0.130
Cl 0.208 0.106 0.767
Cl 0.640 0.457 0.244
Cl 0.329 0.536 0.223
Cl 0.937 0.751 0.632
Cl 0.254 0.830 0.596
Cl 0.785 0.227 0.353
Cl 0.087 0.311 0.336
Cl 0.503 0.331 0.742
Cl 0.211 0.363 0.675
Be has 4 Cl at 2.02 Å; Cl–Cl contacts of 1.99 Å.
Volume 36.73 Å³/atom. Energy +1.3 meV/atom.

S22, with 36 atoms in the cell that was calculated:
P1; a 5.105, b 15.699, c 16.917, α 77.3, β 85.9, γ 89.5
Be 0.794 0.484 0.507
Be 0.293 0.485 0.507
Xe 0.497 0.183 0.612
Xe 0.365 0.068 0.312
Xe 0.530 0.920 0.727
Xe 0.472 0.800 0.430
Xe 0.889 0.679 0.084
Xe 0.094 0.529 0.765
Xe 0.113 0.444 0.244
Xe 0.213 0.316 0.950
Xe 0.427 0.887 0.985
Xe 0.902 0.915 0.191
Cl 0.036 0.577 0.526
Cl 0.565 0.526 0.414
Cl 0.523 0.444 0.599
Cl 0.051 0.392 0.488
Cl 0.089 0.030 0.545
Cl 0.821 0.974 0.493
Cl 0.685 0.516 0.947
Cl 0.435 0.501 0.045
Cl 0.731 0.117 0.999
Cl 0.311 0.695 0.879
Cl 0.672 0.300 0.131
Cl 0.234 0.111 0.855
Cl 0.953 0.058 0.805
Cl 0.940 0.215 0.181
Cl 0.981 0.757 0.847
Cl 0.414 0.093 0.076
Cl 0.002 0.302 0.715
Cl 0.691 0.303 0.793
Cl 0.561 0.289 0.373
Cl 0.873 0.214 0.400
Cl 0.946 0.757 0.623
Cl 0.603 0.696 0.659
Cl 0.382 0.697 0.240
Cl 0.046 0.674 0.308
Be has 4 Cl at 2.01–2.02 Å; Cl–Cl contacts of 1.99 Å.
Volume 36.65 Å³/atom. Energy +1.3 meV/atom.

S42, with 36 atoms in the cell that was calculated:
P1; a 5.137, b 15.433, c 17.550, α 74.1, β 83.6, γ 89.2
Be 0.071 0.529 0.485
Be 0.571 0.528 0.486
Xe 0.926 0.388 0.896
Xe 0.842 0.981 0.150
Xe 0.264 0.117 0.275
Xe 0.786 0.219 0.591
Xe 0.390 0.177 0.003
Xe 0.317 0.771 0.270
Xe 0.442 0.579 0.746
Xe 0.853 0.712 0.100
Xe 0.418 0.916 0.970
Xe 0.685 0.949 0.718
Cl 0.331 0.434 0.471
Cl 0.790 0.485 0.577
Cl 0.853 0.572 0.394
Cl 0.312 0.624 0.501
Cl 0.567 0.012 0.484
Cl 0.253 0.076 0.518
Cl 0.593 0.502 0.042
Cl 0.332 0.578 0.979
Cl 0.900 0.133 0.847
Cl 0.090 0.361 0.121
Cl 0.850 0.702 0.874
Cl 0.024 0.891 0.428
Cl 0.742 0.804 0.429
Cl 0.170 0.779 0.832
Cl 0.774 0.280 0.151
Cl 0.205 0.099 0.781
Cl 0.541 0.470 0.253
Cl 0.243 0.545 0.210
Cl 0.940 0.745 0.640
Cl 0.277 0.815 0.614
Cl 0.665 0.249 0.374
Cl 0.975 0.332 0.349
Cl 0.506 0.322 0.762
Cl 0.215 0.348 0.694
Be has 4 Cl at 2.01–2.02 Å; Cl–Cl contacts of 1.99 Å.
Volume 36.93 Å³/atom. Energy +1.8 meV/atom.
By those neighbours, the Be polyhedra share edges with one another and form chains; no two Xe share an anion. All the bonds between cations and anions together form isolated groups and chains.

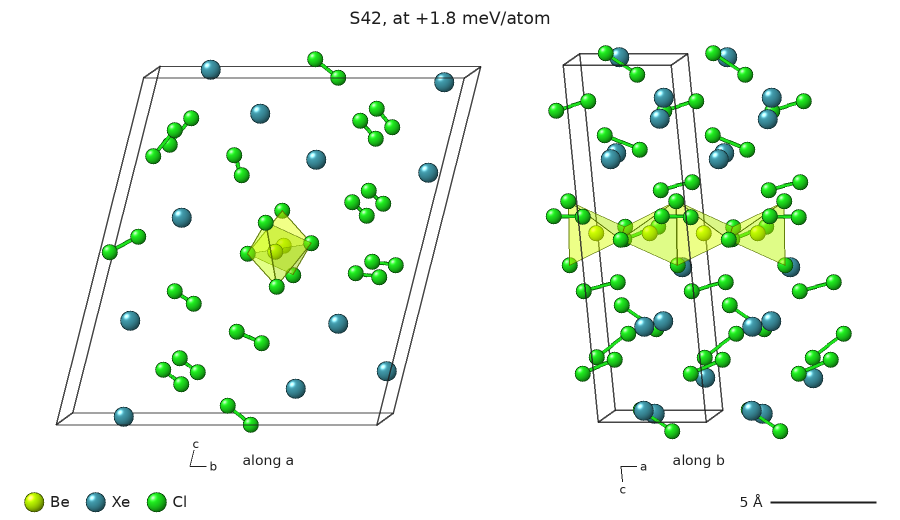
S42, at +1.8 meV/atom, seen along a (left) and along b (right), with its conventional cell outlined. Polyhedra are drawn round Be.

S61, with 36 atoms in the cell that was calculated:
P1; a 5.154, b 14.821, c 18.103, α 75.4, β 84.3, γ 83.6
Be 0.173 0.501 0.487
Be 0.672 0.500 0.487
Xe 0.936 0.389 0.880
Xe 0.508 0.940 0.708
Xe 0.398 0.089 0.253
Xe 0.893 0.178 0.595
Xe 0.452 0.186 0.999
Xe 0.522 0.456 0.254
Xe 0.405 0.566 0.723
Xe 0.004 0.663 0.119
Xe 0.961 0.975 0.104
Xe 0.489 0.848 0.964
Cl 0.456 0.398 0.480
Cl 0.902 0.467 0.575
Cl 0.943 0.534 0.398
Cl 0.389 0.604 0.493
Cl 0.647 0.966 0.466
Cl 0.339 0.052 0.488
Cl 0.581 0.511 0.032
Cl 0.326 0.554 0.952
Cl 0.886 0.024 0.862
Cl 0.113 0.362 0.120
Cl 0.819 0.674 0.846
Cl 0.192 0.856 0.404
Cl 0.917 0.796 0.369
Cl 0.078 0.770 0.821
Cl 0.846 0.270 0.145
Cl 0.148 0.118 0.831
Cl 0.536 0.701 0.291
Cl 0.409 0.812 0.213
Cl 0.860 0.739 0.594
Cl 0.140 0.815 0.607
Cl 0.776 0.207 0.379
Cl 0.076 0.285 0.361
Cl 0.571 0.274 0.766
Cl 0.308 0.322 0.689
Be has 4 Cl at 2.01–2.02 Å; Cl–Cl contacts of 1.99 Å.
Volume 36.85 Å³/atom. Energy +2.1 meV/atom.
By those neighbours, the Be polyhedra share edges with one another and form chains; no two Xe share an anion. All the bonds between cations and anions together form isolated groups and chains.

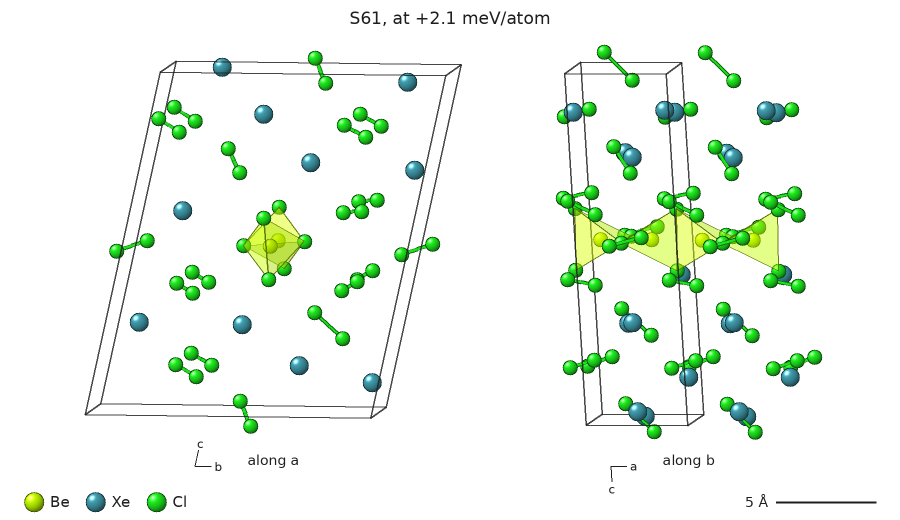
S61, at +2.1 meV/atom, seen along a (left) and along b (right), with its conventional cell outlined. Polyhedra are drawn round Be.

S73, with 36 atoms in the cell that was calculated:
P1; a 5.162, b 14.826, c 18.156, α 107.1, β 90.2, γ 90.7
Be 0.711 0.466 0.509
Be 0.213 0.467 0.509
Xe 0.100 0.754 0.366
Xe 0.071 0.790 0.602
Xe 0.584 0.001 0.737
Xe 0.860 0.137 0.401
Xe 0.121 0.339 0.126
Xe 0.422 0.441 0.744
Xe 0.613 0.526 0.272
Xe 0.886 0.612 0.909
Xe 0.609 0.156 0.975
Xe 0.381 0.816 0.047
Cl 0.458 0.367 0.520
Cl 0.959 0.422 0.421
Cl 0.965 0.512 0.598
Cl 0.466 0.566 0.498
Cl 0.263 0.006 0.523
Cl 0.593 0.936 0.500
Cl 0.643 0.452 0.029
Cl 0.360 0.416 0.950
Cl 0.146 0.084 0.138
Cl 0.879 0.295 0.832
Cl 0.164 0.606 0.127
Cl 0.851 0.878 0.893
Cl 0.145 0.971 0.915
Cl 0.864 0.693 0.143
Cl 0.154 0.198 0.801
Cl 0.840 0.997 0.112
Cl 0.613 0.689 0.720
Cl 0.330 0.736 0.795
Cl 0.624 0.883 0.269
Cl 0.311 0.963 0.284
Cl 0.663 0.184 0.615
Cl 0.981 0.264 0.624
Cl 0.647 0.228 0.232
Cl 0.367 0.275 0.308
Be has 4 Cl at 2.01–2.02 Å; Cl–Cl contacts of 1.99 Å.
Volume 36.88 Å³/atom. Energy +2.3 meV/atom.
By those neighbours, the Be polyhedra share edges with one another and form chains; no two Xe share an anion. All the bonds between cations and anions together form isolated groups and chains.

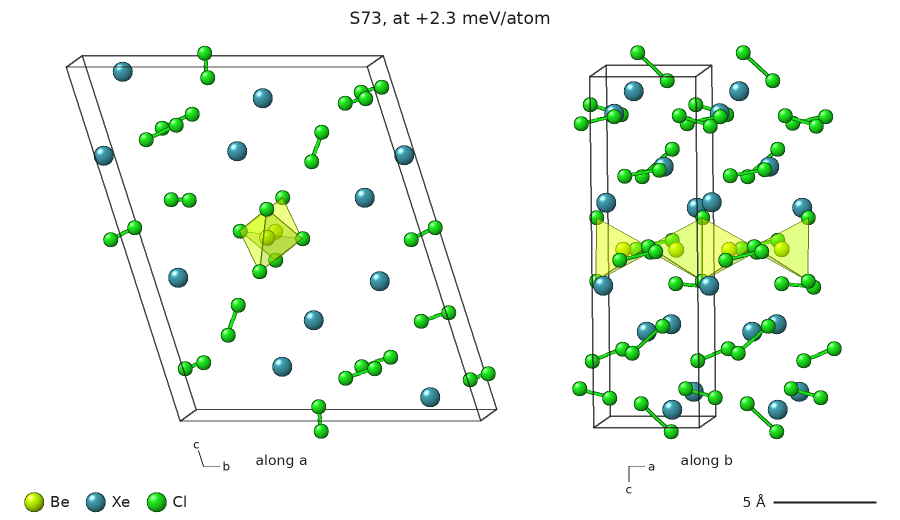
S73, at +2.3 meV/atom, seen along a (left) and along b (right), with its conventional cell outlined. Polyhedra are drawn round Be.

S199, with 36 atoms in the cell that was calculated:
P1; a 5.137, b 16.014, c 17.110, α 104.1, β 94.9, γ 98.6
Be 0.743 0.484 0.520
Be 0.244 0.484 0.520
Xe 0.651 0.995 0.502
Xe 0.224 0.066 0.714
Xe 0.053 0.912 0.286
Xe 0.226 0.796 0.607
Xe 0.946 0.700 0.953
Xe 0.685 0.546 0.254
Xe 0.673 0.458 0.780
Xe 0.046 0.357 0.091
Xe 0.939 0.110 0.177
Xe 0.393 0.139 0.979
Cl 0.527 0.572 0.496
Cl 0.044 0.534 0.611
Cl 0.943 0.433 0.429
Cl 0.459 0.395 0.543
Cl 0.762 0.760 0.430
Cl 0.400 0.744 0.371
Cl 0.322 0.532 0.974
Cl 0.625 0.480 0.008
Cl 0.999 0.903 0.859
Cl 0.301 0.932 0.081
Cl 0.170 0.304 0.834
Cl 0.548 0.163 0.376
Cl 0.215 0.161 0.428
Cl 0.842 0.239 0.860
Cl 0.556 0.896 0.003
Cl 0.683 0.938 0.808
Cl 0.309 0.338 0.307
Cl 0.578 0.298 0.236
Cl 0.976 0.279 0.604
Cl 0.655 0.224 0.643
Cl 0.495 0.733 0.146
Cl 0.151 0.669 0.164
Cl 0.377 0.698 0.794
Cl 0.672 0.685 0.726
Be has 4 Cl at 2.01–2.02 Å; Cl–Cl contacts of 1.99 Å.
Volume 37.19 Å³/atom. Energy +3.6 meV/atom.
By those neighbours, the Be polyhedra share edges with one another and form chains; no two Xe share an anion. All the bonds between cations and anions together form isolated groups and chains.

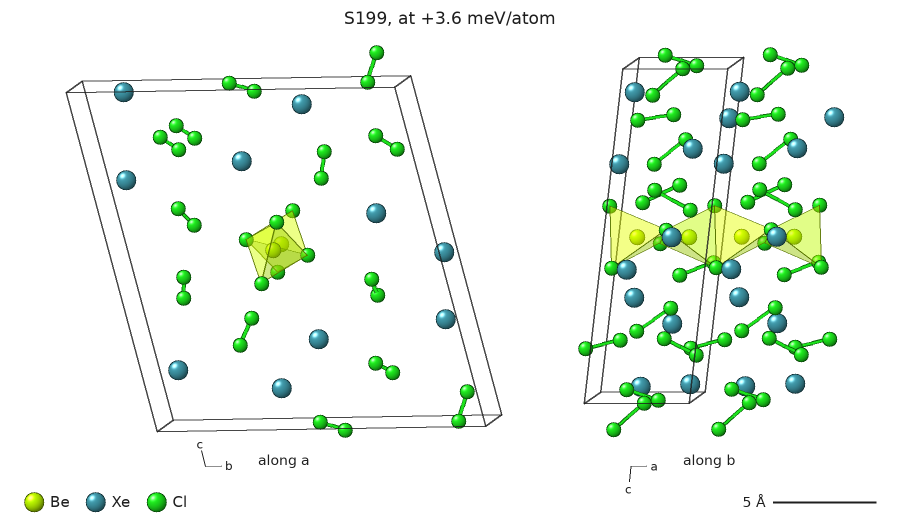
S199, at +3.6 meV/atom, seen along a (left) and along b (right), with its conventional cell outlined. Polyhedra are drawn round Be.

S305, with 36 atoms in the cell that was calculated:
P1; a 5.089, b 16.599, c 17.797, α 65.9, β 82.6, γ 88.7
Be 0.181 0.514 0.445
Be 0.680 0.514 0.446
Xe 0.003 0.395 0.868
Xe 0.771 0.933 0.751
Xe 0.295 0.105 0.311
Xe 0.872 0.221 0.584
Xe 0.472 0.176 0.995
Xe 0.884 0.722 0.995
Xe 0.543 0.586 0.676
Xe 0.539 0.744 0.210
Xe 0.894 0.986 0.182
Xe 0.367 0.931 0.986
Cl 0.438 0.421 0.443
Cl 0.891 0.470 0.542
Cl 0.970 0.559 0.349
Cl 0.421 0.606 0.450
Cl 0.686 0.031 0.514
Cl 0.364 0.093 0.535
Cl 0.698 0.483 0.023
Cl 0.450 0.545 0.941
Cl 0.979 0.131 0.836
Cl 0.191 0.336 0.111
Cl 0.023 0.659 0.813
Cl 0.621 0.825 0.418
Cl 0.286 0.847 0.367
Cl 0.312 0.751 0.775
Cl 0.869 0.257 0.140
Cl 0.292 0.110 0.768
Cl 0.509 0.495 0.220
Cl 0.246 0.562 0.145
Cl 0.936 0.782 0.594
Cl 0.179 0.888 0.557
Cl 0.696 0.264 0.354
Cl 0.007 0.348 0.321
Cl 0.585 0.323 0.746
Cl 0.295 0.352 0.675
Be has 4 Cl at 2.01 Å; Cl–Cl contacts of 1.99 Å.
Volume 37.77 Å³/atom. Energy +4.6 meV/atom.
By those neighbours, the Be polyhedra share edges with one another and form chains; no two Xe share an anion. All the bonds between cations and anions together form isolated groups and chains.

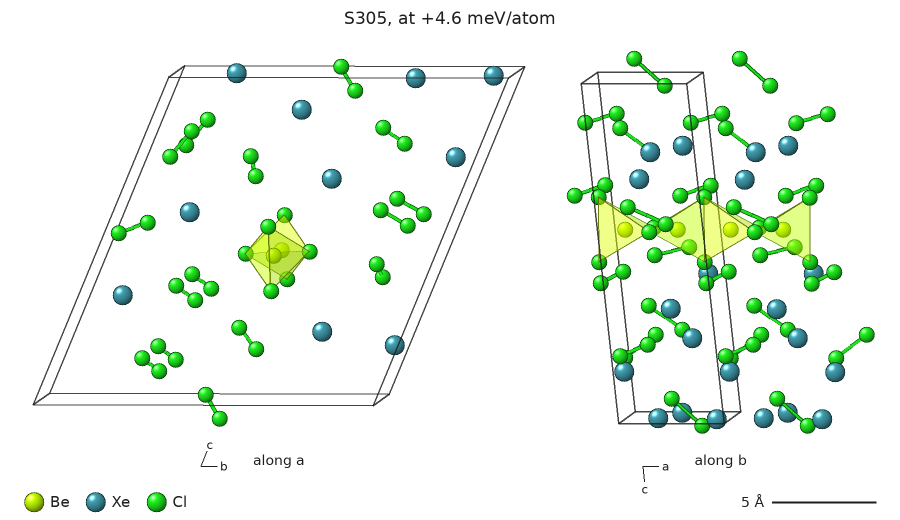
S305, at +4.6 meV/atom, seen along a (left) and along b (right), with its conventional cell outlined. Polyhedra are drawn round Be.

S322, with 36 atoms in the cell that was calculated:
P1; a 5.126, b 15.907, c 17.155, α 103.8, β 94.8, γ 94.7
Be 0.562 0.545 0.493
Be 0.063 0.545 0.493
Xe 0.692 0.230 0.424
Xe 0.498 0.090 0.725
Xe 0.618 0.957 0.297
Xe 0.225 0.888 0.814
Xe 0.227 0.687 0.940
Xe 0.089 0.564 0.229
Xe 0.818 0.460 0.740
Xe 0.860 0.318 0.065
Xe 0.753 0.920 0.020
Xe 0.296 0.323 0.866
Cl 0.326 0.629 0.461
Cl 0.853 0.604 0.580
Cl 0.773 0.487 0.405
Cl 0.300 0.462 0.526
Cl 0.390 0.863 0.574
Cl 0.702 0.839 0.639
Cl 0.749 0.529 0.992
Cl 0.458 0.518 0.060
Cl 0.271 0.115 0.983
Cl 0.744 0.738 0.143
Cl 0.266 0.281 0.620
Cl 0.811 0.140 0.186
Cl 0.155 0.097 0.210
Cl 0.948 0.216 0.644
Cl 0.110 0.796 0.161
Cl 0.950 0.106 0.906
Cl 0.186 0.344 0.301
Cl 0.460 0.333 0.225
Cl 0.201 0.053 0.486
Cl 0.905 0.989 0.522
Cl 0.109 0.807 0.371
Cl 0.785 0.752 0.403
Cl 0.701 0.702 0.780
Cl 0.362 0.653 0.714
Be has 4 Cl at 2.01–2.02 Å; Cl–Cl contacts of 1.99 Å.
Volume 37.40 Å³/atom. Energy +4.8 meV/atom.
By those neighbours, the Be polyhedra share edges with one another and form chains; no two Xe share an anion. All the bonds between cations and anions together form isolated groups and chains.

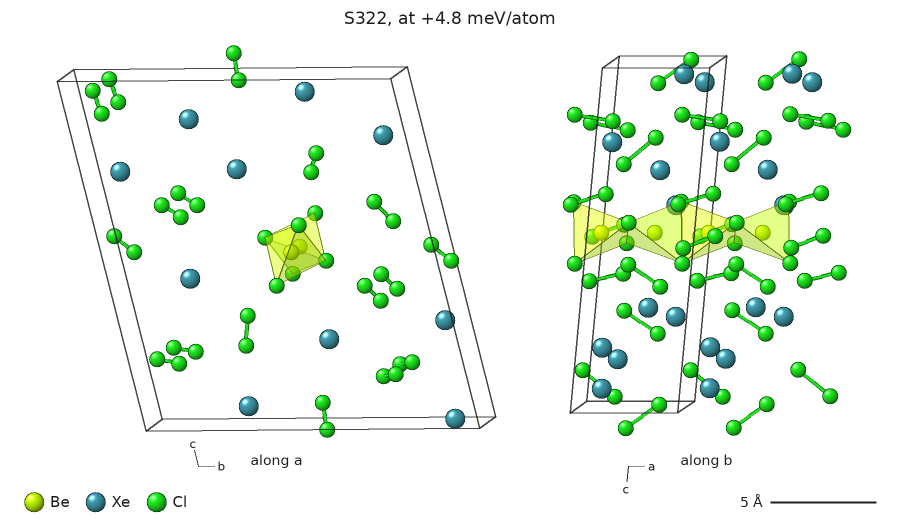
S322, at +4.8 meV/atom, seen along a (left) and along b (right), with its conventional cell outlined. Polyhedra are drawn round Be.

The lowest state's formation energy from the elements is -0.249 eV per atom. It lies at +19.7 meV/atom against the lowest mixture of the competing phases that were tried. At 0 K in this potential, BeXe5Cl12 is unstable against decomposition into Cl2, Xe and BeCl2. In this potential, at 100 K BeXe5Cl12 is unstable, and would split into BeCl2, Cl2 and Xe; at 200 K it is unstable, and would split into BeCl2, Cl2 and Xe gas; at 300, 450, 600 and 750 K it is unstable, and would split into BeCl2, Cl2 gas and Xe gas; at 900 K it is unstable, and would split into BeCl2 gas, Cl2 gas and Xe gas.
